# The melt: density, structure, diffusion, conductivity and viscosity: LiSn2Pd2Cl9, polymorph S1

The nominal charges in LiSn2Pd2Cl9 are Li +1, Sn +2, Pd +2 and Cl -1.

Classical molecular dynamics of the melt in a learned interatomic potential, with diffusion from mean squared displacements and viscosity from the Green–Kubo relation. A melt has no memory of a polymorph, so this holds for the composition. The box holds 252 atoms for 246 ps, so the melt cannot part into two liquids or lose a gas as a real one might, and diffusion in so small a box is somewhat too slow. The nuclei are classical, and the potential has no explicit electrons.

A box of 252 atoms was melted at 1360 K and drawn out into a cube. Copies were run at 1.05, 1.2 and 1.35 times 950 K, from which a slab of polymorph S1 showed signs of melting beside its melt in the runs on the crystal. The melting point may lie well below that. Each settled for 36 ps and was measured for 60 ps at zero pressure, and then ran for 150 ps at its mean volume with a weak thermostat. The time step was 2 fs.

A run is left out if it swelled to over 2.5 times the volume of the crystal at rest, as when something boils off, or if its volume drifted steadily by over 6% from the first three tenths of the measured stretch to the last three. So is any run hotter than one that swelled. A first set of runs, a third as long, had not settled. So here a run may drift by up to 12%, and must agree with the first within their combined error.

| T (K) | Volume over the crystal's | In a shorter run | Drift (%) | Kept |
| --- | --- | --- | --- | --- |
| 1000 | 1.35 ± 0.02 | 1.38 ± 0.06 | -3.9 | yes |
| 1140 | 1.47 ± 0.06 | 1.36 ± 0.01 | 8.8 | no |
| 1280 | 1.59 ± 0.07 | 1.54 ± 0.07 | 7.5 | no |

At 1000 K the volume still changed by over 3%, so the values there are rough.

## Density and heat capacity

The enthalpy is measured from the crystal at rest, whose volume is 26.09 Å³ per atom. Errors are from five blocks, and are doubled, since a melt's blocks are correlated. The density is 1.66054 × 55.446/V, where 55.446 is the mean atomic mass.

| T set (K) | T found (K) | Enthalpy (meV/atom) | V (Å³/atom) | Density (g/cm³) |
| --- | --- | --- | --- | --- |
| 1000 | 991 | 370.6 ± 4.3 | 35.12 ± 0.62 | 2.622 ± 0.046 |

A melt that is still settling, or boiling, shows a drift. These are successive tenths of each measured stretch, as the enthalpy and V.

| Tenth | 1000 K |
| --- | --- |
| 1 | 379.0, 36.54 |
| 2 | 376.9, 35.55 |
| 3 | 369.4, 34.90 |
| 4 | 365.9, 35.43 |
| 5 | 365.9, 35.35 |
| 6 | 365.5, 35.07 |
| 7 | 374.1, 35.53 |
| 8 | 370.1, 34.64 |
| 9 | 372.0, 34.12 |
| 10 | 367.0, 34.08 |

## Structure

g(r) is the density of one element's atoms at a distance r from another's, over their mean density. It was gathered in steps of 0.05 Å, and is printed in steps of 0.1 Å from the first that isn't empty.

At 1000 K:

| r (Å) | Li–Li | Li–Cl | Li–Pd | Li–Sn | Cl–Cl | Cl–Pd | Cl–Sn | Pd–Pd | Pd–Sn | Sn–Sn |
| --- | --- | --- | --- | --- | --- | --- | --- | --- | --- | --- |
| 1.85 | 0 | 0.01 | 0 | 0 | 0 | 0 | 0 | 0 | 0 | 0 |
| 1.95 | 0 | 0.17 | 0 | 0 | 0 | 0 | 0 | 0 | 0 | 0 |
| 2.05 | 0 | 1.15 | 0 | 0 | 0 | 0.14 | 0.01 | 0 | 0 | 0 |
| 2.15 | 0.02 | 2.68 | 0 | 0 | 0 | 2.15 | 0.67 | 0 | 0 | 0 |
| 2.25 | 0 | 3.90 | 0 | 0 | 0 | 7.30 | 3.61 | 0.01 | 0.07 | 0 |
| 2.35 | 0 | 4.20 | 0.04 | 0 | 0 | 8.15 | 5.13 | 0.16 | 1.26 | 0 |
| 2.45 | 0.10 | 3.67 | 0.08 | 0 | 0 | 4.77 | 4.01 | 0.56 | 3.52 | 0 |
| 2.55 | 0.09 | 2.84 | 0.18 | 0 | 0 | 2.08 | 2.97 | 1.09 | 3.55 | 0 |
| 2.65 | 0.21 | 2.25 | 0.40 | 0.02 | 0.01 | 0.99 | 2.25 | 1.19 | 2.09 | 0 |
| 2.75 | 0.38 | 1.64 | 0.55 | 0.02 | 0.04 | 0.55 | 1.68 | 1.19 | 1.00 | 0 |
| 2.85 | 0.50 | 1.29 | 0.83 | 0.02 | 0.14 | 0.40 | 1.27 | 1.34 | 0.63 | 0 |
| 2.95 | 0.79 | 1.07 | 0.94 | 0.09 | 0.39 | 0.36 | 1.03 | 1.41 | 0.45 | 0 |
| 3.05 | 0.98 | 0.89 | 1.26 | 0.20 | 0.77 | 0.36 | 0.92 | 1.62 | 0.42 | 0.01 |
| 3.15 | 1.06 | 0.80 | 1.52 | 0.29 | 1.21 | 0.39 | 0.90 | 1.87 | 0.54 | 0.03 |
| 3.25 | 1.35 | 0.70 | 1.62 | 0.50 | 1.58 | 0.43 | 0.87 | 2.10 | 0.62 | 0.10 |
| 3.35 | 1.46 | 0.68 | 1.78 | 0.69 | 1.82 | 0.48 | 0.83 | 2.03 | 0.78 | 0.13 |
| 3.45 | 1.52 | 0.62 | 1.91 | 0.86 | 1.97 | 0.51 | 0.78 | 2.03 | 0.90 | 0.19 |
| 3.55 | 1.89 | 0.61 | 1.74 | 1.00 | 1.93 | 0.58 | 0.75 | 1.61 | 1.06 | 0.24 |
| 3.65 | 1.65 | 0.60 | 1.76 | 1.18 | 1.87 | 0.63 | 0.68 | 1.41 | 1.10 | 0.32 |
| 3.75 | 1.75 | 0.60 | 1.76 | 1.42 | 1.69 | 0.67 | 0.69 | 1.35 | 1.25 | 0.39 |
| 3.85 | 1.86 | 0.66 | 1.63 | 1.35 | 1.56 | 0.76 | 0.65 | 1.21 | 1.25 | 0.48 |
| 3.95 | 1.99 | 0.68 | 1.59 | 1.48 | 1.38 | 0.83 | 0.61 | 1.25 | 1.14 | 0.48 |
| 4.05 | 2.01 | 0.67 | 1.49 | 1.44 | 1.21 | 0.88 | 0.62 | 1.17 | 1.06 | 0.56 |
| 4.15 | 1.83 | 0.72 | 1.50 | 1.44 | 1.08 | 0.91 | 0.61 | 1.08 | 1.07 | 0.61 |
| 4.25 | 1.93 | 0.75 | 1.35 | 1.38 | 1.01 | 0.94 | 0.60 | 1.01 | 1.02 | 0.67 |
| 4.35 | 1.89 | 0.79 | 1.29 | 1.39 | 0.96 | 0.92 | 0.66 | 0.91 | 0.97 | 0.79 |
| 4.45 | 1.82 | 0.80 | 1.18 | 1.30 | 1.03 | 0.92 | 0.66 | 0.83 | 0.91 | 0.81 |
| 4.55 | 1.79 | 0.86 | 1.15 | 1.23 | 1.13 | 0.91 | 0.70 | 0.73 | 0.97 | 0.83 |
| 4.65 | 1.61 | 0.92 | 0.99 | 1.23 | 1.12 | 0.95 | 0.77 | 0.77 | 0.90 | 0.86 |
| 4.75 | 1.59 | 0.96 | 0.93 | 1.16 | 1.01 | 0.96 | 0.85 | 0.83 | 0.91 | 1.01 |
| 4.85 | 1.53 | 1.05 | 0.87 | 1.17 | 0.88 | 1.02 | 0.90 | 0.74 | 0.88 | 1.01 |
| 4.95 | 1.18 | 1.07 | 0.82 | 1.07 | 0.80 | 1.10 | 0.95 | 0.77 | 0.88 | 1.06 |
| 5.05 | 1.21 | 1.08 | 0.90 | 1.07 | 0.78 | 1.15 | 0.97 | 0.77 | 0.90 | 1.05 |
| 5.15 | 1.29 | 1.18 | 0.87 | 0.96 | 0.78 | 1.20 | 1.03 | 0.84 | 0.97 | 1.02 |
| 5.25 | 1.18 | 1.20 | 0.84 | 0.97 | 0.79 | 1.24 | 1.08 | 0.86 | 0.95 | 1.13 |
| 5.35 | 1.07 | 1.22 | 0.86 | 0.95 | 0.79 | 1.22 | 1.11 | 0.89 | 0.91 | 1.10 |
| 5.45 | 1.09 | 1.22 | 0.88 | 0.93 | 0.83 | 1.21 | 1.13 | 0.83 | 0.98 | 1.21 |
| 5.55 | 1.13 | 1.23 | 0.87 | 0.93 | 0.85 | 1.20 | 1.16 | 0.82 | 0.95 | 1.16 |
| 5.65 | 0.88 | 1.21 | 0.89 | 0.89 | 0.86 | 1.15 | 1.15 | 0.91 | 0.95 | 1.14 |
| 5.75 | 1.01 | 1.18 | 0.99 | 0.90 | 0.89 | 1.11 | 1.16 | 0.93 | 0.93 | 1.20 |
| 5.85 | 0.93 | 1.17 | 0.98 | 0.92 | 0.91 | 1.08 | 1.15 | 0.94 | 0.95 | 1.13 |
| 5.95 | 1.02 | 1.15 | 0.98 | 0.93 | 0.94 | 1.06 | 1.13 | 0.96 | 0.94 | 1.07 |

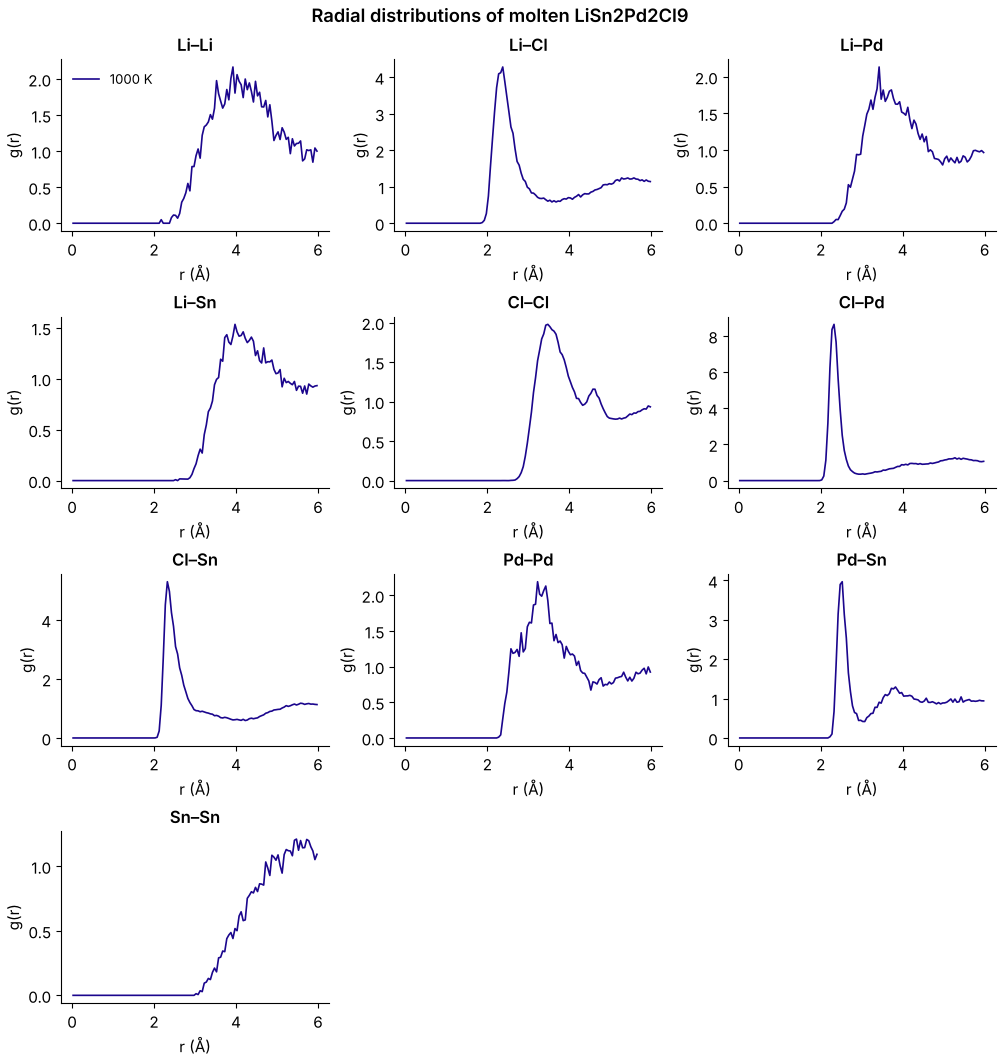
The radial distribution of each pair of elements in molten LiSn2Pd2Cl9, at 1000 K.

The number of neighbours is the integral of 4πr²ρ g(r) out to the minimum after the first peak, on the finer steps. A peak under 0.8 doesn't count, and a pair is left out unless g(r), smoothed, then falls to under 1 and under 0.6 of the peak within the range gathered.

| T (K) | Pair | Peak (Å) | Height | Minimum (Å) | Of the second round the first | Of the first round the second |
| --- | --- | --- | --- | --- | --- | --- |
| 1000 | Li–Li | 3.93 | 2.2 | 5.70 | 2.00 | 2.00 |
| 1000 | Li–Cl | 2.38 | 4.3 | 3.70 | 4.68 | 0.52 |
| 1000 | Li–Pd | 3.43 | 2.1 | 4.95 | 2.29 | 1.15 |
| 1000 | Cl–Cl | 3.48 | 2.0 | 5.15 | 10.09 | 10.09 |
| 1000 | Cl–Pd | 2.33 | 8.6 | 3.00 | 0.78 | 3.50 |
| 1000 | Cl–Sn | 2.33 | 5.3 | 4.20 | 1.30 | 5.85 |
| 1000 | Pd–Pd | 3.23 | 2.2 | 4.95 | 2.13 | 2.13 |
| 1000 | Pd–Sn | 2.53 | 4.0 | 3.05 | 0.43 | 0.43 |

## Diffusion

The mean squared displacement of Li, in Å²:

| Time (ps) | 1000 K |
| --- | --- |
| 0.1 | 1.21 |
| 0.2 | 2.13 |
| 0.3 | 2.85 |
| 0.7 | 5.49 |
| 1.2 | 8.34 |
| 2.3 | 13.89 |
| 4.3 | 23.92 |
| 8.0 | 42.44 |
| 15.0 | 79.53 |
| 22.5 | 120.23 |
| 30.0 | 167.50 |
| 37.5 | 212.73 |
| 45.0 | 257.97 |
| 52.5 | 296.12 |
| 60.0 | 319.88 |

The mean squared displacement of Cl, in Å²:

| Time (ps) | 1000 K |
| --- | --- |
| 0.1 | 0.36 |
| 0.2 | 0.82 |
| 0.3 | 1.27 |
| 0.7 | 3.04 |
| 1.2 | 4.87 |
| 2.3 | 8.06 |
| 4.3 | 12.91 |
| 8.0 | 20.63 |
| 15.0 | 33.17 |
| 22.5 | 45.99 |
| 30.0 | 58.64 |
| 37.5 | 69.47 |
| 45.0 | 81.24 |
| 52.5 | 91.47 |
| 60.0 | 101.00 |

The mean squared displacement of Pd, in Å²:

| Time (ps) | 1000 K |
| --- | --- |
| 0.1 | 0.14 |
| 0.2 | 0.37 |
| 0.3 | 0.58 |
| 0.7 | 1.43 |
| 1.2 | 2.35 |
| 2.3 | 4.11 |
| 4.3 | 6.96 |
| 8.0 | 11.77 |
| 15.0 | 19.74 |
| 22.5 | 27.82 |
| 30.0 | 35.76 |
| 37.5 | 42.20 |
| 45.0 | 49.08 |
| 52.5 | 55.25 |
| 60.0 | 58.82 |

The mean squared displacement of Sn, in Å²:

| Time (ps) | 1000 K |
| --- | --- |
| 0.1 | 0.15 |
| 0.2 | 0.43 |
| 0.3 | 0.74 |
| 0.7 | 1.98 |
| 1.2 | 3.33 |
| 2.3 | 5.80 |
| 4.3 | 9.74 |
| 8.0 | 16.66 |
| 15.0 | 28.80 |
| 22.5 | 40.72 |
| 30.0 | 52.99 |
| 37.5 | 64.51 |
| 45.0 | 76.16 |
| 52.5 | 86.86 |
| 60.0 | 97.97 |

D is a sixth of the slope between a tenth and four tenths of the run, with an error from resampling the atoms. The table has it in 10⁻⁵ cm²/s, which is a tenth of an Å²/ps.

| Element | 1000 K |
| --- | --- |
| Li | 9.23 ± 0.94 |
| Cl | 2.52 ± 0.16 |
| Pd | 1.47 ± 0.17 |
| Sn | 2.56 ± 0.33 |

## Ionic conductivity

If the ions moved independently with their nominal charges, σ would be Σ N q² D / (V kT), which is 16.02 S/cm when q is in e, D in Å²/ps, V in Å³ and kT in eV. At 1000 K that is 16.02 × (18 × 1² × 0.9232 + 162 × 1² × 0.2516 + 36 × 2² × 0.1472 + 36 × 2² × 0.2563)/(8851 × 0.0862) = 2.43 S/cm. Ions that are bound in a complex move together and carry less. So the second value uses the growth of the squared total dipole, Σ q r, between 1 and 3 ps, in the place of 6 t Σ N q² D. Its error is from five blocks.

| T (K) | Independent (S/cm) | Dipole's growth over 6 t V (e²/Å ps) | Together (S/cm) |
| --- | --- | --- | --- |
| 1000 | 2.43 ± 0.13 | 6.65e-3 ± 3.98e-4 | 1.24 ± 0.07 |

## Viscosity

The viscosity is V/kT times the integral of a shear stress's correlation with itself. Five independent shear stresses were followed, each in two halves of the run, and the error is the standard error of those ten. The table has the integral in mPa s against its upper limit.

| Limit (ps) | 1000 K |
| --- | --- |
| 0.2 | 0.49 ± 0.01 |
| 0.4 | 0.59 ± 0.02 |
| 0.6 | 0.66 ± 0.02 |
| 0.8 | 0.70 ± 0.03 |
| 1.0 | 0.76 ± 0.04 |
| 1.2 | 0.80 ± 0.05 |
| 1.4 | 0.81 ± 0.06 |
| 1.6 | 0.81 ± 0.07 |
| 1.8 | 0.84 ± 0.08 |
| 2.0 | 0.85 ± 0.09 |
| 2.2 | 0.83 ± 0.10 |
| 2.4 | 0.85 ± 0.11 |
| 2.6 | 0.86 ± 0.12 |
| 2.8 | 0.87 ± 0.13 |
| 3.0 | 0.89 ± 0.13 |
| 3.2 | 0.88 ± 0.14 |
| 3.4 | 0.90 ± 0.15 |
| 3.6 | 0.92 ± 0.16 |
| 3.8 | 0.93 ± 0.16 |
| 4.0 | 0.94 ± 0.17 |

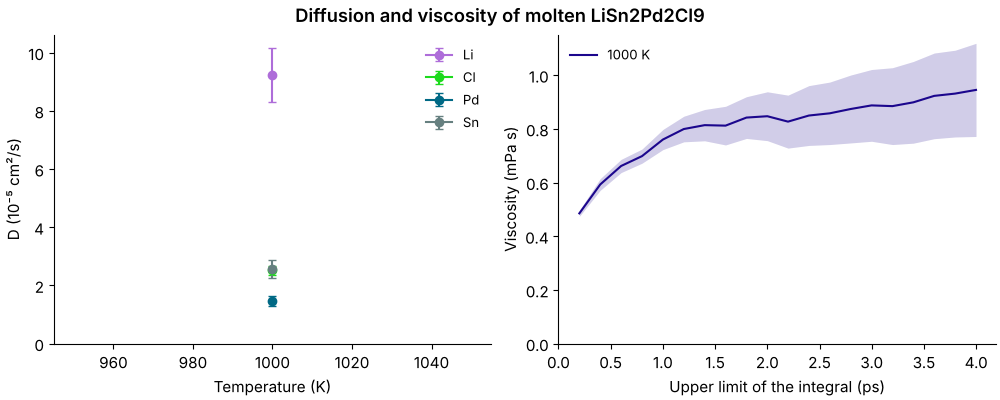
Each element's diffusion coefficient in molten LiSn2Pd2Cl9 at the one temperature that was kept (left), and the Green–Kubo integral of its shear stress with its standard error (right). Its noise grows with the limit, so a viscosity is read from the first stretch that rises by under 15%, if there is one, and leaves out any later drift.

Noise grows with the limit, so the value taken is the mean over the first stretch, from 0.6, 1, 1.4 or 2 ps to twice that, in which the integral rises by under 15%. Half that stretch's change is added to its error in quadrature. Failing such a stretch the last is used, and gives only a lower limit if the rise is larger than the error. At 1000 K it is 0.81 ± 0.08 mPa s, from 1 to 2 ps.
